# Raman spectra of a single crystal: K2CrPdO5, polymorph S43

The nominal charges in K2CrPdO5 are K +1, Cr +6, Pd +2 and O -2.

The modes are from r²SCAN+rVV10, and the response to a field from r²SCAN, in our DFT code.

A single crystal shows a mode's Raman tensor entry by entry. With the laser polarised along i and the analyser along j, a line's area goes as the square of the entry ij, summed over a degenerate mode's partners, times (ν₀ − ν)⁴ (n + 1)/ν, as in a powder. So turning the crystal sorts the lines by symmetry. The tensors are those calculated for the Raman spectrum, in the Cartesian axes of the relaxed cell, and are printed in its log.

The largest area is that of the mode at 885 cm⁻¹ (Ag) in the geometry yy, where the squared entry is 6539.1394 Å⁴/amu. With that as 100, at 532 nm and 300 K, the areas are:

| cm⁻¹ | Symmetry | xx | yy | zz | yz | xz | xy |
| --- | --- | --- | --- | --- | --- | --- | --- |
| 34.2 | Bg | 0.0 | 0.0 | 0.0 | 0.6 | 0.0 | 0.0 |
| 42.0 | Ag | 0.5 | 0.2 | 1.9 | 0.0 | 0.0 | 0.0 |
| 62.9 | Ag | 0.4 | 1.2 | 2.3 | 0.0 | 0.1 | 0.0 |
| 65.8 | Bg | 0.0 | 0.0 | 0.0 | 0.5 | 0.0 | 0.6 |
| 72.0 | Ag | 0.1 | 0.1 | 0.4 | 0.0 | 0.2 | 0.0 |
| 77.5 | Bg | 0.0 | 0.0 | 0.0 | 0.7 | 0.0 | 0.3 |
| 79.2 | Ag | 0.6 | 0.2 | 1.8 | 0.0 | 0.0 | 0.0 |
| 85.6 | Ag | 0.1 | 0.2 | 0.3 | 0.0 | 0.1 | 0.0 |
| 87.9 | Bg | 0.0 | 0.0 | 0.0 | 0.7 | 0.0 | 0.0 |
| 92.6 | Ag | 0.1 | 1.0 | 1.6 | 0.0 | 0.0 | 0.0 |
| 105.9 | Bg | 0.0 | 0.0 | 0.0 | 0.0 | 0.0 | 0.1 |
| 110.2 | Ag | 0.2 | 5.9 | 0.1 | 0.0 | 0.3 | 0.0 |
| 116.8 | Ag | 0.1 | 0.0 | 0.5 | 0.0 | 0.2 | 0.0 |
| 124.2 | Bg | 0.0 | 0.0 | 0.0 | 0.0 | 0.0 | 0.1 |
| 128.4 | Ag | 0.1 | 0.0 | 0.2 | 0.0 | 0.1 | 0.0 |
| 130.1 | Bg | 0.0 | 0.0 | 0.0 | 0.4 | 0.0 | 0.0 |
| 137.0 | Bg | 0.0 | 0.0 | 0.0 | 3.1 | 0.0 | 0.9 |
| 139.2 | Ag | 0.3 | 15.4 | 0.6 | 0.0 | 0.2 | 0.0 |
| 144.9 | Ag | 0.1 | 0.5 | 0.1 | 0.0 | 0.1 | 0.0 |
| 154.5 | Ag | 0.3 | 1.3 | 0.0 | 0.0 | 0.0 | 0.0 |
| 162.4 | Bg | 0.0 | 0.0 | 0.0 | 4.5 | 0.0 | 0.1 |
| 163.0 | Bg | 0.0 | 0.0 | 0.0 | 0.0 | 0.0 | 0.1 |
| 167.3 | Ag | 0.0 | 9.1 | 0.3 | 0.0 | 0.0 | 0.0 |
| 175.2 | Ag | 0.3 | 0.1 | 0.2 | 0.0 | 0.0 | 0.0 |
| 182.5 | Ag | 0.0 | 0.5 | 0.3 | 0.0 | 0.0 | 0.0 |
| 189.7 | Bg | 0.0 | 0.0 | 0.0 | 0.0 | 0.0 | 2.6 |
| 194.0 | Ag | 0.0 | 21.1 | 0.3 | 0.0 | 0.1 | 0.0 |
| 224.7 | Ag | 0.0 | 8.5 | 0.2 | 0.0 | 0.0 | 0.0 |
| 244.1 | Bg | 0.0 | 0.0 | 0.0 | 0.1 | 0.0 | 0.2 |
| 253.4 | Ag | 0.0 | 6.7 | 0.0 | 0.0 | 0.0 | 0.0 |
| 253.6 | Bg | 0.0 | 0.0 | 0.0 | 0.1 | 0.0 | 0.0 |
| 315.4 | Ag | 0.1 | 5.3 | 0.0 | 0.0 | 0.0 | 0.0 |
| 343.2 | Bg | 0.0 | 0.0 | 0.0 | 1.7 | 0.0 | 0.3 |
| 348.4 | Bg | 0.0 | 0.0 | 0.0 | 0.0 | 0.0 | 0.8 |
| 354.5 | Ag | 0.3 | 1.7 | 0.3 | 0.0 | 0.2 | 0.0 |
| 369.2 | Ag | 0.0 | 0.0 | 0.3 | 0.0 | 0.2 | 0.0 |
| 391.6 | Ag | 0.1 | 0.2 | 0.2 | 0.0 | 0.0 | 0.0 |
| 396.6 | Ag | 0.0 | 0.4 | 0.0 | 0.0 | 0.2 | 0.0 |
| 413.0 | Ag | 0.0 | 0.4 | 0.1 | 0.0 | 0.3 | 0.0 |
| 417.2 | Ag | 0.0 | 0.2 | 0.2 | 0.0 | 0.0 | 0.0 |
| 418.5 | Bg | 0.0 | 0.0 | 0.0 | 1.9 | 0.0 | 0.8 |
| 428.7 | Bg | 0.0 | 0.0 | 0.0 | 2.8 | 0.0 | 0.4 |
| 461.9 | Bg | 0.0 | 0.0 | 0.0 | 1.7 | 0.0 | 0.0 |
| 554.0 | Ag | 0.0 | 10.2 | 0.9 | 0.0 | 0.0 | 0.0 |
| 557.4 | Bg | 0.0 | 0.0 | 0.0 | 0.0 | 0.0 | 0.7 |
| 611.2 | Ag | 0.0 | 1.0 | 0.0 | 0.0 | 0.0 | 0.0 |
| 882.7 | Ag | 1.3 | 66.2 | 3.9 | 0.0 | 0.3 | 0.0 |
| 885.3 | Ag | 2.8 | 100.0 | 6.9 | 0.0 | 0.2 | 0.0 |
| 891.7 | Bg | 0.0 | 0.0 | 0.0 | 1.9 | 0.0 | 1.0 |
| 914.5 | Bg | 0.0 | 0.0 | 0.0 | 3.4 | 0.0 | 0.8 |
| 920.5 | Ag | 0.0 | 6.5 | 0.0 | 0.0 | 0.0 | 0.0 |
| 924.6 | Ag | 0.8 | 15.1 | 0.1 | 0.0 | 0.5 | 0.0 |
| 951.7 | Ag | 0.0 | 0.0 | 0.3 | 0.0 | 0.0 | 0.0 |
| 958.6 | Ag | 0.2 | 6.8 | 0.0 | 0.0 | 0.0 | 0.0 |

The Raman tensors are static ones, which hold for a laser well below the crystal's electronic transitions. On its k-mesh, r²SCAN+rVV10 gives a gap of 1.03 eV and a smallest direct gap of 1.06 eV. The r²SCAN run for the field gives a gap of 1.02 eV on its own mesh. HSE06 gives 1.99 eV, on the mesh of its run in a field. The laser's 2.33 eV is above every gap calculated here, so the crystal is likely to absorb the light and scatter it resonantly.

These gaps are only a guide to where absorption starts, since semilocal functionals tend to make gaps too small, a k-mesh can miss the band edges, and excitons are left out. The modes' frequencies and symmetries don't depend on the laser, but the strengths are those of scattering far from resonance, and a spectrum measured with this laser may have different ones.

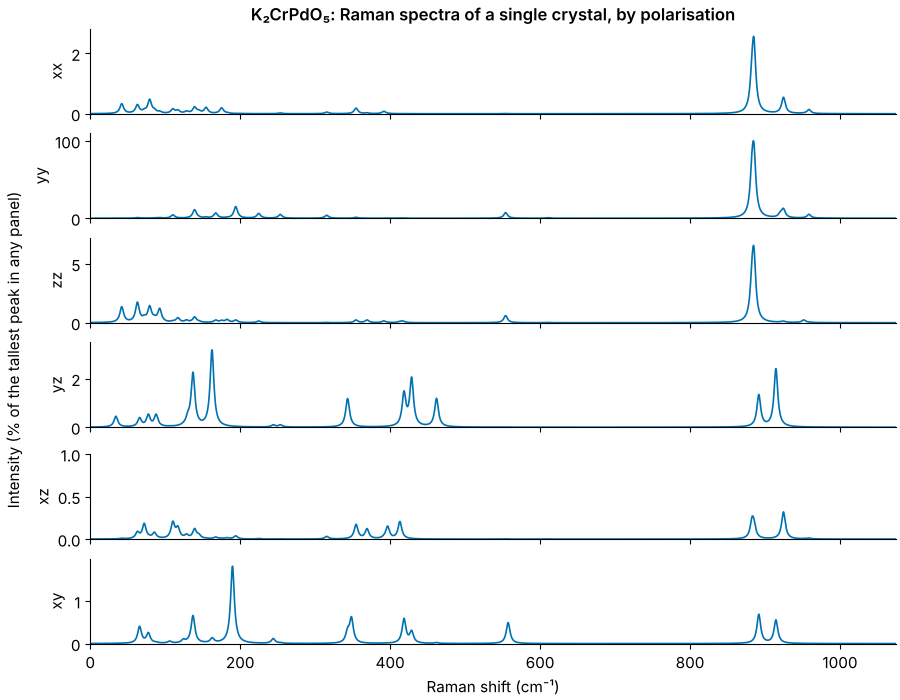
The Raman spectra of a single crystal of polymorph S43 of K2CrPdO5 at 532 nm and 300 K, with resonance left out. Each panel's two letters are the Cartesian axes along which the incoming and the scattered light are polarised, and each has its own scale. Lines are drawn 6 cm⁻¹ wide.
